# Raman spectrum: RbMgAuBr4, polymorph S3

The nominal charges in RbMgAuBr4 are Rb +1, Mg +2, Au +1 and Br -1.

## The Raman tensors

A vibration scatters light if it changes the polarisability. The modes are from r²SCAN+rVV10. Third-order perturbation theory in r²SCAN, in our DFT code, gives how a shift of each atom changes the cell's polarisability. It bounds its own error by the change between its k-meshes and by a sum rule.

It returned these slopes of the polarisability in Å², for a shift of each atom along each axis, and 0.296 Å² as the bound on any one's error. They were then made to sum to zero over the atoms, and averaged over the symmetry.

| Atom | Shift | xx | yy | zz | yz | xz | xy |
| --- | --- | --- | --- | --- | --- | --- | --- |
| Mg1 | x | -0.3031 | 0.2178 | -0.1456 | -0.4865 | 0.4824 | 0.0634 |
| Mg1 | y | -0.4474 | -0.9532 | -0.4935 | -0.4340 | -0.4620 | -0.1260 |
| Mg1 | z | -0.9723 | -1.1981 | -1.8246 | 0.7072 | 0.2255 | 0.7206 |
| Mg2 | x | -0.6681 | 0.0413 | -0.5609 | 0.2194 | -0.5580 | 0.2137 |
| Mg2 | y | 0.1076 | -0.0754 | 0.4836 | -0.0246 | 0.1111 | -0.3887 |
| Mg2 | z | -0.2391 | -0.2173 | -0.7193 | -0.1788 | -0.2334 | 0.3705 |
| Mg3 | x | 0.8024 | 0.4911 | 1.1716 | -0.0170 | -0.5730 | -0.2474 |
| Mg3 | y | 0.8654 | 1.4616 | 0.5310 | 0.3634 | -0.0986 | -0.0159 |
| Mg3 | z | 0.0118 | -2.3680 | -2.2257 | -0.8154 | 0.2320 | 0.3782 |
| Mg4 | x | 0.9879 | 0.0626 | 0.7484 | -0.2261 | 0.3781 | -0.2867 |
| Mg4 | y | -0.5952 | -0.5964 | -0.1948 | 0.2005 | 0.3406 | 0.2259 |
| Mg4 | z | 0.2291 | 0.5201 | -0.2340 | -0.3913 | 0.3458 | 0.0360 |
| Br1 | x | -1.0879 | -0.0119 | -0.9075 | -0.8283 | 0.5353 | -0.1393 |
| Br1 | y | -0.5277 | -1.4134 | -1.1393 | 2.1718 | -0.7701 | 0.8626 |
| Br1 | z | 2.5604 | 3.1117 | 5.6691 | -1.1349 | -0.6478 | -1.2635 |
| Br2 | x | -3.0530 | -2.8627 | -2.6771 | 0.1134 | 2.7729 | 1.9638 |
| Br2 | y | 2.4576 | 6.6173 | 3.6098 | 3.6280 | -0.0304 | -2.6146 |
| Br2 | z | 3.2330 | 4.3992 | 5.0131 | 1.6294 | -0.7965 | -1.9123 |
| Br3 | x | 8.4572 | 3.4433 | 3.4853 | -0.0941 | 2.1721 | 0.9387 |
| Br3 | y | 0.5217 | 3.0822 | 1.6861 | 1.6369 | -0.0940 | 2.0833 |
| Br3 | z | 2.3447 | 3.2886 | 7.5037 | 1.7794 | 3.0111 | 0.8203 |
| Br4 | x | 1.9950 | 2.4584 | 3.2225 | 0.8832 | -3.3002 | -1.7339 |
| Br4 | y | -3.6363 | -9.1823 | -5.9317 | -6.4015 | -0.5657 | 1.4101 |
| Br4 | z | -3.2087 | -5.6643 | -6.7158 | -2.6328 | 0.7141 | 0.4092 |
| Br5 | x | -9.3872 | -4.8959 | -1.6466 | 0.7134 | 0.0523 | 2.1321 |
| Br5 | y | 2.2775 | 6.5764 | 4.8043 | -1.3585 | -0.3784 | -4.8310 |
| Br5 | z | 2.1423 | 1.1261 | -0.2252 | 2.4209 | -2.6256 | -0.4008 |
| Br6 | x | 20.7787 | 3.0382 | 2.3029 | -0.8076 | -2.3768 | 5.7181 |
| Br6 | y | 7.3465 | 4.2537 | 1.7380 | 1.1349 | -1.2735 | 2.0781 |
| Br6 | z | -5.6147 | 0.4788 | -2.3295 | 1.8485 | 2.1141 | -1.8825 |
| Br7 | x | -15.0549 | -5.5106 | -2.3567 | 0.2765 | 1.8589 | -6.3165 |
| Br7 | y | -8.4413 | -5.9348 | -1.7403 | -0.1180 | -0.2852 | -5.7151 |
| Br7 | z | 2.0170 | -0.6025 | -0.7308 | -0.9011 | -1.7625 | -0.2580 |
| Br8 | x | 7.8724 | 0.6476 | 3.0552 | 0.4315 | -1.5713 | -1.9442 |
| Br8 | y | -1.5171 | -10.6841 | -4.6597 | -0.1233 | 0.3987 | 1.1813 |
| Br8 | z | -2.0379 | -0.4878 | -8.5149 | -4.2517 | 2.2913 | 1.6698 |
| Br9 | x | -0.5529 | -0.7833 | -0.6525 | -0.0360 | 0.0424 | 0.2791 |
| Br9 | y | 1.2120 | 2.8275 | 1.3935 | 0.5673 | -0.1649 | -0.3289 |
| Br9 | z | 0.4562 | 0.8097 | 1.5477 | -0.2128 | 0.2162 | -0.3371 |
| Br10 | x | 0.1848 | -0.2416 | -0.4034 | -0.4793 | -0.1091 | -0.0549 |
| Br10 | y | -0.2417 | -0.6693 | -0.5715 | 0.1417 | -0.2155 | 0.1170 |
| Br10 | z | -0.0629 | 0.0819 | -0.3744 | -0.3209 | -0.4000 | -0.3012 |
| Br11 | x | 0.1009 | 0.4129 | 0.3506 | -0.1661 | 0.0463 | 0.0832 |
| Br11 | y | -0.4992 | -2.1681 | -1.0081 | -1.0202 | -0.1042 | 0.0991 |
| Br11 | z | -0.3934 | -0.8448 | -0.7976 | 0.5014 | -0.3211 | -0.3177 |
| Br12 | x | 0.7696 | 0.6886 | 0.7287 | 0.7145 | 0.3345 | 0.2640 |
| Br12 | y | 0.2856 | 0.5608 | 0.6245 | -0.0674 | 0.4696 | 0.2734 |
| Br12 | z | 0.0683 | 0.4617 | 0.2832 | 0.3026 | -0.0122 | 0.1140 |
| Br13 | x | -3.2136 | -0.1874 | 0.4781 | -0.1169 | -1.4480 | -0.2076 |
| Br13 | y | -0.4255 | -1.8245 | -0.0375 | -0.6798 | 0.0031 | 0.4255 |
| Br13 | z | -2.5498 | -0.8382 | -3.9804 | 0.5452 | 1.5107 | -0.1480 |
| Br14 | x | -1.1299 | -0.5556 | 0.1990 | -0.3258 | 1.9129 | 0.1603 |
| Br14 | y | 0.3595 | 0.4098 | -0.0251 | 0.2462 | -0.1802 | -0.1842 |
| Br14 | z | 2.9288 | 1.0674 | 5.2820 | -0.5914 | 0.8168 | -0.1774 |
| Br15 | x | 1.0709 | -0.8321 | -0.1021 | -0.5598 | 1.0679 | 0.1960 |
| Br15 | y | 0.3528 | 2.7010 | 1.5461 | 3.0502 | -0.4480 | -0.9176 |
| Br15 | z | 2.1904 | 3.5884 | 3.1474 | 0.6203 | 0.1178 | -0.3176 |
| Br16 | x | 1.0926 | 0.5356 | -0.9412 | 0.8122 | -1.9010 | -0.1558 |
| Br16 | y | -0.3007 | -0.2521 | -0.4514 | -0.2910 | 0.2318 | 0.3734 |
| Br16 | z | -3.1446 | -1.2135 | -4.3475 | 0.7073 | -1.5053 | 0.2736 |
| Rb1 | x | 0.5719 | -0.4526 | -0.3338 | 0.7014 | -0.2549 | 0.0528 |
| Rb1 | y | -0.3364 | -1.1746 | -0.5165 | 0.2273 | 0.7445 | -0.1013 |
| Rb1 | z | -0.2864 | 1.2002 | 1.6457 | 0.3900 | -0.1461 | 0.2513 |
| Rb2 | x | 0.7001 | -0.2442 | -0.1533 | 0.1973 | -0.5221 | -0.0091 |
| Rb2 | y | 0.1656 | 0.3813 | 0.0860 | -0.0765 | 0.3372 | -0.1831 |
| Rb2 | z | -0.3711 | -0.0118 | -0.6514 | -0.2550 | 0.0267 | 0.3426 |
| Rb3 | x | -0.7988 | 0.5626 | 0.0898 | -0.0221 | -0.0922 | 0.1736 |
| Rb3 | y | -0.2685 | -1.2664 | 0.0977 | -0.2459 | -0.3005 | 0.6040 |
| Rb3 | z | 0.1678 | -0.9412 | 0.3475 | 0.0302 | -0.0128 | 0.2724 |
| Rb4 | x | -0.3238 | 0.1072 | -0.4771 | 0.0326 | 0.2245 | 0.4649 |
| Rb4 | y | 0.9635 | 0.6804 | 0.3097 | -0.3343 | -0.3633 | 0.1995 |
| Rb4 | z | 0.1630 | -0.3599 | 0.8309 | 0.3886 | -0.0859 | -0.3971 |
| Au1 | x | 1.5849 | -1.5803 | 0.0847 | 1.8296 | -0.1548 | 0.7753 |
| Au1 | y | 3.6413 | 2.6993 | 5.5657 | -4.8669 | 3.3089 | -1.4776 |
| Au1 | z | -2.9669 | -6.2275 | 0.4766 | 3.7621 | -1.5214 | 4.0837 |
| Au2 | x | -0.2900 | 0.7963 | -1.8064 | 0.6267 | -1.3870 | 0.9658 |
| Au2 | y | 0.6410 | -0.2981 | -1.2702 | 2.1430 | 0.2038 | 1.6229 |
| Au2 | z | -0.8654 | 2.7361 | 0.3529 | -0.8755 | -1.3515 | 0.4714 |
| Au3 | x | -10.5760 | 1.5607 | 0.2488 | -3.4223 | 3.0889 | -2.7952 |
| Au3 | y | -4.1130 | 1.2603 | -1.3983 | 3.4129 | -1.1507 | 1.4618 |
| Au3 | z | 5.5571 | 3.9364 | -0.1827 | -0.8226 | 0.7527 | -1.4185 |
| Au4 | x | -0.5302 | 3.0939 | -3.0013 | 0.0363 | -0.7210 | -0.5542 |
| Au4 | y | 0.1525 | 2.9812 | -3.0383 | -2.8822 | 0.7359 | 3.8663 |
| Au4 | z | -1.3564 | -5.8316 | 1.7540 | -2.2488 | -0.9527 | -1.0821 |

Summing over the atoms with a mode's eigenvector, over the roots of the masses, gives its Raman tensor, in Å²/√amu. A degenerate mode has one for each partner.

| cm⁻¹ | Symmetry | xx | yy | zz | yz | xz | xy |
| --- | --- | --- | --- | --- | --- | --- | --- |
| 23.9 | A | -0.034 | 0.006 | -0.003 | 0.058 | 0.009 | 0.061 |
| 26.8 | A | -0.418 | 0.074 | 0.056 | 0.023 | 0.049 | -0.121 |
| 29.7 | A | 0.174 | -0.292 | 0.186 | 0.063 | -0.007 | -0.143 |
| 30.1 | A | 0.039 | 0.119 | -0.072 | -0.045 | -0.112 | 0.006 |
| 34.0 | A | 0.518 | -0.201 | -0.032 | 0.096 | -0.143 | -0.135 |
| 35.5 | A | -0.156 | -0.232 | -0.054 | -0.107 | -0.130 | -0.114 |
| 37.5 | A | 0.106 | -0.209 | 0.098 | 0.046 | -0.198 | 0.134 |
| 39.5 | A | -0.462 | -0.057 | -0.008 | 0.170 | -0.082 | -0.129 |
| 40.7 | A | 0.103 | -0.107 | -0.105 | -0.106 | -0.197 | -0.022 |
| 41.8 | A | -0.161 | 0.272 | -0.004 | -0.017 | 0.092 | 0.013 |
| 44.1 | A | 0.201 | 0.063 | -0.269 | 0.108 | -0.116 | 0.034 |
| 47.1 | A | -0.145 | 0.058 | -0.028 | -0.151 | 0.055 | -0.014 |
| 48.7 | A | 0.114 | -0.125 | -0.291 | -0.074 | -0.073 | -0.001 |
| 49.9 | A | -0.314 | -0.170 | 0.060 | -0.162 | 0.019 | -0.019 |
| 50.5 | A | 0.455 | -0.119 | -0.188 | -0.029 | -0.123 | 0.040 |
| 53.4 | A | -0.043 | 0.173 | -0.036 | 0.222 | 0.025 | 0.169 |
| 54.5 | A | -0.195 | 0.159 | 0.180 | 0.017 | 0.123 | -0.086 |
| 56.1 | A | -0.092 | -0.023 | -0.291 | 0.152 | -0.120 | 0.146 |
| 57.1 | A | 0.088 | 0.205 | 0.103 | -0.161 | 0.211 | -0.011 |
| 57.7 | A | -0.380 | 0.066 | -0.083 | 0.152 | -0.025 | 0.046 |
| 59.0 | A | 0.191 | -0.050 | -0.096 | 0.025 | -0.128 | 0.030 |
| 61.8 | A | 0.249 | 0.234 | -0.199 | -0.263 | -0.059 | -0.003 |
| 62.3 | A | -0.449 | 0.096 | -0.191 | 0.358 | 0.030 | 0.172 |
| 64.2 | A | -0.311 | -0.440 | -0.162 | 0.240 | -0.115 | 0.131 |
| 65.4 | A | 0.016 | -0.191 | 0.107 | 0.131 | -0.096 | 0.252 |
| 66.5 | A | 0.294 | -0.146 | -0.070 | -0.212 | -0.056 | -0.203 |
| 68.6 | A | -0.124 | 0.670 | 0.006 | -0.107 | 0.160 | -0.242 |
| 70.2 | A | -0.254 | -0.057 | 0.126 | -0.052 | 0.076 | 0.080 |
| 71.8 | A | -0.040 | -0.073 | 0.164 | -0.079 | -0.087 | -0.036 |
| 73.0 | A | 0.054 | 0.285 | -0.006 | -0.034 | 0.044 | -0.023 |
| 75.8 | A | 0.085 | -0.082 | 0.314 | -0.074 | -0.139 | 0.060 |
| 76.9 | A | 0.442 | -0.258 | 0.233 | 0.078 | -0.321 | 0.004 |
| 78.1 | A | -0.048 | 0.013 | -0.126 | 0.084 | 0.058 | 0.029 |
| 79.8 | A | 0.065 | -0.137 | -0.082 | 0.038 | -0.013 | -0.028 |
| 82.5 | A | -0.340 | -0.220 | 0.185 | 0.183 | -0.049 | -0.262 |
| 83.7 | A | 0.166 | -0.097 | -0.049 | 0.106 | 0.020 | 0.100 |
| 85.4 | A | -0.047 | -0.342 | -0.089 | 0.040 | 0.010 | -0.017 |
| 86.5 | A | -0.006 | -0.096 | -0.198 | 0.021 | -0.130 | 0.032 |
| 88.6 | A | -0.068 | 0.177 | 0.098 | -0.150 | 0.007 | 0.073 |
| 88.9 | A | -0.203 | -0.131 | -0.225 | 0.033 | 0.112 | 0.129 |
| 91.4 | A | -0.010 | 0.043 | -0.130 | 0.212 | 0.113 | 0.053 |
| 93.9 | A | -0.141 | -0.478 | -0.069 | 0.256 | 0.097 | 0.048 |
| 94.8 | A | 0.099 | -0.234 | -0.068 | -0.106 | 0.049 | -0.057 |
| 96.0 | A | 0.121 | -0.099 | 0.005 | 0.098 | 0.034 | 0.074 |
| 96.4 | A | -0.217 | 0.284 | 0.009 | -0.014 | -0.171 | -0.019 |
| 100.6 | A | -0.203 | -0.109 | -0.245 | 0.289 | -0.054 | -0.069 |
| 101.8 | A | -0.159 | -0.025 | 0.094 | 0.036 | -0.035 | 0.047 |
| 103.1 | A | 0.083 | -0.004 | -0.034 | 0.060 | -0.117 | 0.034 |
| 104.6 | A | -0.150 | -0.118 | -0.011 | -0.120 | 0.166 | 0.051 |
| 104.9 | A | -0.165 | -0.276 | 0.023 | -0.067 | 0.033 | 0.068 |
| 106.8 | A | -0.101 | -0.115 | 0.114 | -0.194 | 0.096 | 0.030 |
| 109.7 | A | 0.123 | 0.037 | 0.012 | 0.130 | 0.015 | -0.020 |
| 113.3 | A | -0.043 | -0.059 | 0.143 | 0.012 | -0.228 | -0.038 |
| 115.0 | A | 0.001 | -0.027 | 0.162 | 0.120 | 0.024 | -0.040 |
| 118.6 | A | -0.020 | -0.213 | -0.162 | 0.013 | 0.027 | 0.097 |
| 120.5 | A | 0.082 | 0.121 | 0.343 | 0.074 | 0.117 | 0.020 |
| 124.9 | A | -0.001 | -0.096 | 0.074 | 0.011 | 0.135 | 0.056 |
| 139.4 | A | -0.471 | -0.321 | -0.848 | -0.031 | 0.032 | 0.052 |
| 140.4 | A | -0.570 | -0.379 | -0.305 | -0.047 | -0.076 | 0.038 |
| 147.2 | A | -0.230 | 0.015 | 0.082 | 0.060 | 0.012 | -0.051 |
| 154.1 | A | -0.238 | -0.454 | -0.352 | -0.184 | 0.025 | 0.120 |
| 161.8 | A | 0.075 | 0.218 | 0.114 | 0.008 | 0.056 | 0.046 |
| 164.2 | A | -0.303 | -0.499 | -0.219 | -0.094 | -0.120 | 0.084 |
| 169.1 | A | 0.721 | 0.948 | 0.849 | 0.117 | 0.135 | -0.572 |
| 185.6 | A | -2.682 | -0.592 | -0.114 | 0.184 | 0.231 | -1.161 |
| 191.9 | A | 1.975 | 1.474 | 1.336 | 0.456 | -0.396 | -0.015 |
| 195.3 | A | 0.016 | 0.595 | 0.215 | 0.328 | -0.289 | -0.255 |
| 197.6 | A | -0.295 | 0.301 | 0.217 | 0.277 | -0.385 | -0.349 |
| 208.3 | A | 0.042 | -0.079 | 0.005 | -0.091 | 0.103 | 0.025 |
| 219.5 | A | 0.137 | -0.050 | -0.076 | 0.080 | -0.035 | 0.031 |
| 221.8 | A | -0.447 | -0.615 | -0.876 | -0.513 | -0.172 | -0.074 |
| 230.7 | A | -0.093 | -0.519 | -0.289 | -0.325 | -0.010 | -0.270 |
| 233.9 | A | 0.439 | 0.339 | 0.275 | 0.207 | -0.072 | -0.023 |
| 234.9 | A | 0.093 | 0.109 | -0.357 | 0.110 | 0.036 | 0.003 |
| 242.5 | A | 0.060 | -0.175 | 0.104 | -0.027 | 0.072 | 0.025 |
| 246.6 | A | 0.213 | -0.240 | 0.072 | -0.173 | -0.056 | -0.078 |
| 261.5 | A | -0.315 | -0.141 | -0.208 | 0.283 | 0.050 | 0.095 |
| 263.9 | A | 0.442 | 0.401 | 0.686 | 0.105 | 0.050 | -0.089 |
| 270.5 | A | -0.028 | -0.342 | -0.264 | -0.111 | 0.116 | 0.039 |
| 284.9 | A | 0.208 | 0.180 | 0.298 | -0.151 | 0.190 | -0.054 |
| 286.8 | A | 0.060 | 0.347 | 0.521 | 0.026 | -0.090 | -0.159 |

## The lines of a powder

A powder sees only a tensor's mean a and its anisotropy γ, summed in squares over any partners. The activity, here for each primitive cell, is 45a² + 7γ², and the depolarisation ratio is 3γ²/(45a² + 4γ²), which is 0.75 unless the mode keeps the whole symmetry. For the strongest line, at 186 cm⁻¹ (A), a² = 1.2753 and γ² = 9.9034 Å⁴/amu, so 45a² + 7γ² = 126.71. A line's area is the activity times (ν₀ − ν)⁴ (n + 1)/ν, where ν₀ is the laser's 18,797 cm⁻¹ and n is the mode's occupation, here 0.697 at 300 K. These modes include polar ones. Light that is sent straight back makes a wave along its own path, whose field mixes those modes and moves some of their scattering to other frequencies. So the waves were found for 300 directions, and each one's scattering was shared among the modes that it is made of, with a weight of 1/(1 + (Δ/15 cm⁻¹)⁴) for its distance Δ from each. That usually lowers a polar line's activity, and mixing can raise it. The depolarisation ratios are those of the plain tensors. For this line the activity that is seen becomes 120.58. As the share of the light that is sent straight back, this line's is 92.5 × 10⁻⁹ per cm and steradian.

| cm⁻¹ | Symmetry | a² | γ² | Activity (Å⁴/amu) | Activity seen | Depolarisation | Area (strongest = 100) | Kinetic energy and motion |
| --- | --- | --- | --- | --- | --- | --- | --- | --- |
| 23.9 | A | 0.0001 | 0.0226 | 0.163 | 0.164 | 0.71 | 6.0 | Br 64%, Au 27% |
| 26.8 | A | 0.0092 | 0.286 | 2.42 | 2.41 | 0.55 | 69.9 | Br 48%, Au 41% |
| 29.7 | A | 0.0005 | 0.296 | 2.09 | 2.15 | 0.74 | 50.9 | Au 58%, Br 33% |
| 30.1 | A | 0.0008 | 0.0711 | 0.535 | 0.543 | 0.66 | 12.6 | Br 47%, Au 38% |
| 34.0 | A | 0.0091 | 0.568 | 4.39 | 4.25 | 0.64 | 78.0 | Au 57%, Br 32% |
| 35.5 | A | 0.0217 | 0.148 | 2.01 | 2.04 | 0.28 | 34.4 | Au 53%, Br 25%, Rb 22% |
| 37.5 | A | 0 | 0.275 | 1.93 | 2.00 | 0.75 | 30.2 | Br 47%, Au 29%, Rb 24% |
| 39.5 | A | 0.0309 | 0.343 | 3.79 | 3.78 | 0.37 | 51.8 | Au 49%, Br 33%, Rb 16% |
| 40.7 | A | 0.0013 | 0.196 | 1.43 | 1.42 | 0.70 | 18.4 | Rb 53%, Br 30%, Au 17% |
| 41.8 | A | 0.0012 | 0.171 | 1.25 | 1.29 | 0.69 | 15.9 | Br 53%, Rb 31% |
| 44.1 | A | 0 | 0.254 | 1.78 | 1.72 | 0.75 | 19.2 | Au 48%, Br 28%, Rb 23% |
| 47.1 | A | 0.0015 | 0.109 | 0.832 | 0.836 | 0.65 | 8.2 | Br 61%, Rb 24% |
| 48.7 | A | 0.0101 | 0.157 | 1.55 | 1.54 | 0.43 | 14.2 | Br 46%, Au 35%, Rb 17% |
| 49.9 | A | 0.0200 | 0.188 | 2.22 | 2.55 | 0.34 | 22.4 | Br 42%, Rb 33%, Au 24% |
| 50.5 | A | 0.0024 | 0.427 | 3.10 | 2.79 | 0.71 | 24.0 | Br 44%, Rb 36%, Au 17% |
| 53.4 | A | 0.0010 | 0.281 | 2.01 | 2.07 | 0.72 | 16.0 | Br 59%, Rb 24%, Au 16% |
| 54.5 | A | 0.0023 | 0.202 | 1.52 | 1.52 | 0.67 | 11.3 | Br 42%, Rb 36%, Au 20% |
| 56.1 | A | 0.0183 | 0.235 | 2.47 | 2.82 | 0.40 | 19.9 | Br 37%, Rb 30%, Au 30% |
| 57.1 | A | 0.0174 | 0.224 | 2.35 | 2.08 | 0.40 | 14.1 | Br 44%, Rb 35%, Au 18% |
| 57.7 | A | 0.0175 | 0.232 | 2.41 | 2.29 | 0.41 | 15.3 | Rb 49%, Br 35% |
| 59.0 | A | 0.0002 | 0.125 | 0.888 | 1.30 | 0.74 | 8.4 | Br 55%, Rb 22%, Au 21% |
| 61.8 | A | 0.0089 | 0.412 | 3.29 | 4.93 | 0.60 | 29.0 | Br 62%, Rb 19%, Au 17% |
| 62.3 | A | 0.0329 | 0.698 | 6.36 | 4.72 | 0.49 | 27.3 | Br 70%, Rb 22% |
| 64.2 | A | 0.0928 | 0.323 | 6.43 | 6.27 | 0.18 | 34.3 | Br 51%, Au 27%, Rb 21% |
| 65.4 | A | 0.0005 | 0.340 | 2.40 | 2.08 | 0.74 | 11.0 | Br 56%, Rb 24%, Au 18% |
| 66.5 | A | 0.0007 | 0.433 | 3.06 | 3.16 | 0.74 | 16.2 | Br 45%, Rb 38%, Au 16% |
| 68.6 | A | 0.0339 | 0.830 | 7.33 | 7.29 | 0.51 | 35.3 | Br 42%, Au 31%, Rb 27% |
| 70.2 | A | 0.0038 | 0.152 | 1.24 | 1.21 | 0.59 | 5.6 | Br 59%, Rb 23% |
| 71.8 | A | 0.0003 | 0.0952 | 0.680 | 0.781 | 0.72 | 3.5 | Br 76%, Rb 19% |
| 73.0 | A | 0.0124 | 0.0816 | 1.13 | 0.977 | 0.28 | 4.2 | Br 66%, Rb 30% |
| 75.8 | A | 0.0111 | 0.204 | 1.93 | 1.89 | 0.46 | 7.6 | Br 63%, Rb 31% |
| 76.9 | A | 0.0192 | 0.715 | 5.87 | 5.73 | 0.58 | 22.4 | Br 79% |
| 78.1 | A | 0.0029 | 0.0483 | 0.468 | 0.613 | 0.45 | 2.3 | Br 69%, Rb 19% |
| 79.8 | A | 0.0026 | 0.0401 | 0.399 | 0.620 | 0.43 | 2.3 | Br 66%, Rb 23% |
| 82.5 | A | 0.0157 | 0.540 | 4.48 | 3.34 | 0.57 | 11.5 | Br 68%, Rb 24% |
| 83.7 | A | 0 | 0.124 | 0.868 | 1.51 | 0.75 | 5.1 | Br 72%, Rb 21% |
| 85.4 | A | 0.0253 | 0.0822 | 1.71 | 1.84 | 0.17 | 5.9 | Br 73%, Mg 18% |
| 86.5 | A | 0.0100 | 0.0832 | 1.03 | 1.03 | 0.32 | 3.2 | Br 68%, Rb 25% |
| 88.6 | A | 0.0048 | 0.130 | 1.13 | 1.17 | 0.53 | 3.5 | Br 67%, Rb 27% |
| 88.9 | A | 0.0348 | 0.0977 | 2.25 | 2.11 | 0.15 | 6.3 | Br 61%, Rb 36% |
| 91.4 | A | 0.0010 | 0.205 | 1.48 | 1.53 | 0.71 | 4.4 | Br 73%, Rb 22% |
| 93.9 | A | 0.0527 | 0.375 | 5.00 | 4.99 | 0.29 | 13.6 | Br 52%, Rb 38% |
| 94.8 | A | 0.0046 | 0.134 | 1.14 | 1.27 | 0.54 | 3.4 | Br 61%, Au 18%, Rb 18% |
| 96.0 | A | 0.0001 | 0.0850 | 0.598 | 1.20 | 0.74 | 3.1 | Br 58%, Au 30% |
| 96.4 | A | 0.0006 | 0.278 | 1.98 | 1.34 | 0.73 | 3.5 | Br 53%, Au 28%, Rb 16% |
| 100.6 | A | 0.0345 | 0.287 | 3.57 | 3.37 | 0.32 | 8.1 | Br 80% |
| 101.8 | A | 0.0009 | 0.0626 | 0.479 | 0.801 | 0.65 | 1.9 | Br 72% |
| 103.1 | A | 0.0002 | 0.0663 | 0.475 | 0.926 | 0.72 | 2.1 | Br 71% |
| 104.6 | A | 0.0087 | 0.150 | 1.44 | 1.13 | 0.45 | 2.5 | Br 83% |
| 104.9 | A | 0.0194 | 0.0991 | 1.57 | 1.16 | 0.23 | 2.6 | Br 90% |
| 106.8 | A | 0.0011 | 0.192 | 1.40 | 1.51 | 0.70 | 3.3 | Br 80%, Mg 16% |
| 109.7 | A | 0.0033 | 0.0632 | 0.590 | 0.702 | 0.47 | 1.4 | Br 81% |
| 113.3 | A | 0.0002 | 0.199 | 1.40 | 1.27 | 0.74 | 2.5 | Br 95% |
| 115.0 | A | 0.0021 | 0.0814 | 0.662 | 0.753 | 0.58 | 1.4 | Br 95% |
| 118.6 | A | 0.0173 | 0.0612 | 1.21 | 1.18 | 0.18 | 2.1 | Br 85% |
| 120.5 | A | 0.0332 | 0.118 | 2.32 | 2.33 | 0.18 | 4.1 | Br 85% |
| 124.9 | A | 0.0001 | 0.0865 | 0.608 | 0.615 | 0.74 | 1.0 | Br 81% |
| 139.4 | A | 0.299 | 0.235 | 15.1 | 16.1 | 0.05 | 21.7 | Br 89% |
| 140.4 | A | 0.175 | 0.0840 | 8.45 | 7.48 | 0.03 | 10.0 | Br 94% |
| 147.2 | A | 0.0020 | 0.1000 | 0.788 | 0.793 | 0.61 | 1.0 | Br 96% |
| 154.1 | A | 0.121 | 0.182 | 6.72 | 6.72 | 0.09 | 7.6 | Br 91%; stretches Mg–Br |
| 161.8 | A | 0.0184 | 0.0326 | 1.06 | 5.23 | 0.10 | 5.5 | Mg 58%, Br 42%; stretches Mg–Br |
| 164.2 | A | 0.116 | 0.153 | 6.29 | 7.61 | 0.08 | 7.8 | Br 55%, Mg 45%; stretches Mg–Br |
| 169.1 | A | 0.705 | 1.12 | 39.5 | 34.2 | 0.09 | 33.1 | Br 91%; stretches Au–Br |
| 185.6 | A | 1.28 | 9.90 | 127 | 121 | 0.31 | 100.0 | Br 99%; stretches Au–Br |
| 191.9 | A | 2.54 | 1.43 | 124 | 122 | 0.04 | 96.0 | Br 98%; stretches Au–Br |
| 195.3 | A | 0.0758 | 1.03 | 10.6 | 12.9 | 0.41 | 9.8 | Br 64%, Mg 35%; stretches Mg–Br and Au–Br |
| 197.6 | A | 0.0055 | 1.35 | 9.70 | 7.58 | 0.72 | 5.7 | Br 59%, Mg 40%; stretches Mg–Br |
| 208.3 | A | 0.0001 | 0.0699 | 0.494 | 1.53 | 0.74 | 1.1 | Mg 84%, Br 16%; stretches Mg–Br |
| 219.5 | A | 0 | 0.0662 | 0.464 | 3.86 | 0.75 | 2.4 | Mg 81%, Br 18%; stretches Mg–Br |
| 221.8 | A | 0.417 | 1.04 | 26.0 | 21.1 | 0.14 | 13.1 | Br 61%, Au 36%; stretches Au–Br |
| 230.7 | A | 0.0902 | 0.671 | 8.76 | 7.71 | 0.30 | 4.5 | Br 59%, Au 40%; stretches Au–Br |
| 233.9 | A | 0.123 | 0.166 | 6.71 | 4.82 | 0.08 | 2.7 | Br 62%, Au 36%; stretches Au–Br |
| 234.9 | A | 0.0026 | 0.250 | 1.87 | 3.38 | 0.67 | 1.9 | Br 56%, Au 37%; stretches Au–Br |
| 242.5 | A | 0 | 0.0869 | 0.609 | 1.02 | 0.75 | 0.5 | Mg 84%; stretches Mg–Br |
| 246.6 | A | 0.0002 | 0.278 | 1.96 | 2.47 | 0.74 | 1.3 | Mg 81%, Br 18%; stretches Mg–Br |
| 261.5 | A | 0.0489 | 0.298 | 4.29 | 5.47 | 0.26 | 2.6 | Mg 88%; stretches Mg–Br |
| 263.9 | A | 0.260 | 0.135 | 12.7 | 9.34 | 0.03 | 4.4 | Mg 88%; stretches Mg–Br |
| 270.5 | A | 0.0447 | 0.162 | 3.15 | 3.31 | 0.18 | 1.5 | Mg 92%; stretches Mg–Br |
| 284.9 | A | 0.0524 | 0.196 | 3.73 | 4.14 | 0.19 | 1.7 | Mg 91%; stretches Mg–Br |
| 286.8 | A | 0.0956 | 0.264 | 6.15 | 3.87 | 0.15 | 1.6 | Mg 88%; stretches Mg–Br |

The Raman tensors are static ones, which hold for a laser well below the crystal's electronic transitions. On its k-mesh, r²SCAN+rVV10 gives a gap of 2.44 eV and a smallest direct gap of 2.63 eV. The r²SCAN run for the field gives a gap of 2.51 eV on its own mesh. The laser's 2.33 eV is 0.11 eV below the smallest calculated gap, where the approach to resonance can already strengthen some lines more than others.

These gaps are only a guide to where absorption starts, since semilocal functionals tend to make gaps too small, a k-mesh can miss the band edges, and excitons are left out. The modes' frequencies and symmetries don't depend on the laser, but the strengths are those of scattering far from resonance, and a spectrum measured with this laser may have different ones.

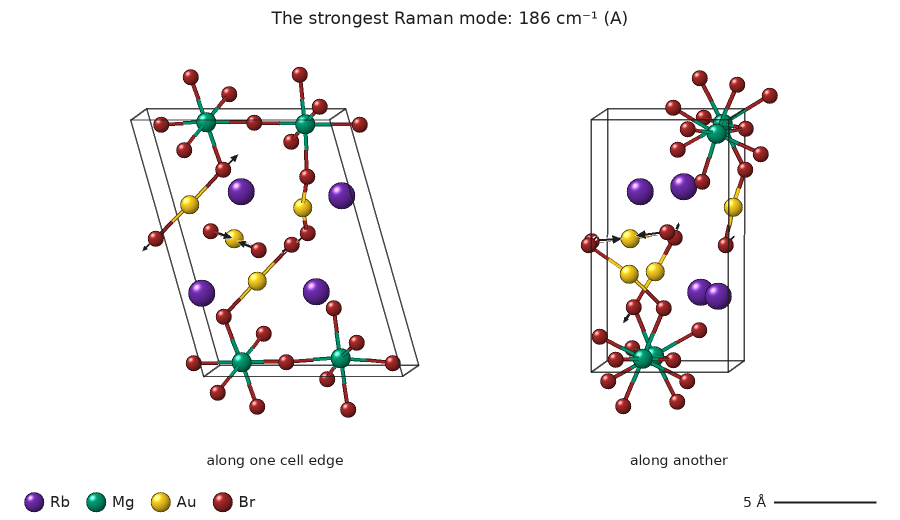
The strongest Raman mode of polymorph S3 of RbMgAuBr4, at 186 cm⁻¹ (A). Its kinetic energy and motion: Br 99%; stretches Au–Br. The arrows give the atoms' displacements, much enlarged and seen along two edges of the cell. Those under 15% of the largest are left out.

With each line a Lorentzian of 6 cm⁻¹, an assumed width, the spectrum's peaks are as follows, in % of the tallest.

| cm⁻¹ | Height |
| --- | --- |
| 30 | 84.3 |
| 34 | 100.0 |
| 50 | 61.3 |
| 57 | 62.7 |
| 63 | 73.1 |
| 76 | 32.3 |
| 82 | 23.5 |
| 94 | 20.3 |
| 100 | 13.9 |
| 113 | 6.2 |
| 120 | 6.2 |
| 140 | 19.3 |
| 154 | 8.1 |
| 169 | 23.9 |
| 186 | 68.6 |
| 192 | 68.7 |
| 222 | 10.0 |
| 231 | 5.5 |
| 246 | 1.9 |
| 263 | 4.1 |
| 286 | 2.1 |

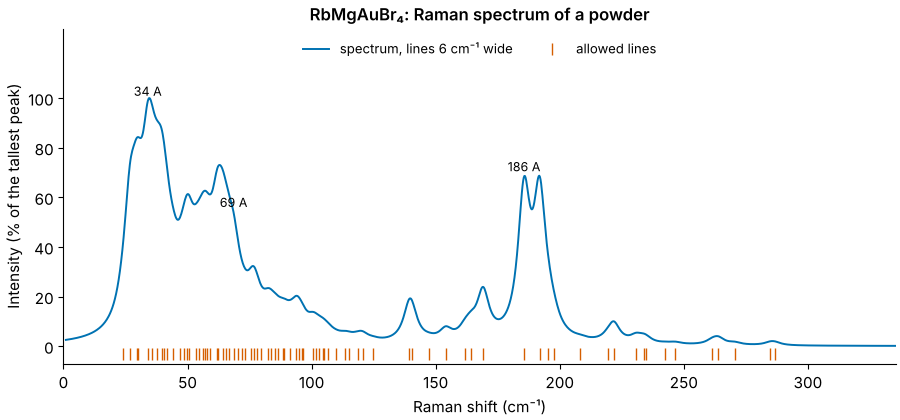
The Stokes Raman spectrum of a powder of polymorph S3 of RbMgAuBr4, for a laser at 532 nm and 300 K, with resonance left out, with an assumed width of 6 cm⁻¹. The ticks mark every real line that symmetry allows.

## Error bars

The program's bound of 0.296 Å² is 1% of the largest slope, 20.8 Å². An area goes as a slope's square, so the strongest lines' areas are within about 3%, and weak lines' less well.

The error bars are numerical, and rounded up. They leave out the functional's own error, which is usually the larger, and all effects of temperature.

```
Our DFT code, r²SCAN, the Raman tensors by third-order perturbation theory: 28 atoms (P1 at rest), 4×3×2 k-points, 500 eV, 6.3 min on one NVIDIA GB200 GPU
```

## Limits

The polarisability is the static one. Widths are assumed, and overtones and longitudinal lines are left out.
